# Growing a film: the amorphous limit and substrates: USb3Ir2, polymorph F1

USb3Ir2 is treated as an alloy, with no charges.

Five copies of S1, of 96 atoms each, were melted in the learned potential at 3200 K, which is superheated and no melting point, and held there for 4 ps. Each liquid was relaxed as it stood, and also cooled from 2400 to 640 K at 110 K/ps and then relaxed.

To melt it, the crystal was expanded and heated in steps. The slowest element's mean square displacement in each step, as the median of the five, and then in each held liquid over its second half:
```
1200 K  0.48 Å²
1600 K  1.19 Å²
2000 K  2.95 Å²
2500 K  3.88 Å²
3200 K  4.37 Å²
in the liquids: 8.7 9.1 8.2 7.9 5.4 Å²
```

Energies in meV/atom at 0 K. Strongest Bragg peak (S1 has 0.69; above 0.5 not counted as a glass).
```
melt  quench   E - E(S1)  V/V(S1)  Bragg peak
   1  at once     +222.6     1.09        0.27
   2  at once     +221.9     1.07        0.18
   3  at once     +223.1     1.09        0.21
   4  at once     +230.4     1.09        0.18
   5  at once     +194.2     1.07        0.19
   1  cooled      +188.2     1.10        0.19
   2  cooled      +173.8     1.08        0.15
   3  cooled      +193.6     1.11        0.20
   4  cooled      +182.6     1.10        0.21
   5  cooled      +191.7     1.09        0.16
at once: 5 glasses, lowest +194.2, mean +218.4, standard deviation 14.0
cooled: 5 glasses, lowest +173.8, mean +186.0, standard deviation 8.0
```

The samples are small and were cooled in picoseconds, so a real amorphous film would lie lower, and the limit is an upper bound. The standard deviation is between melts, and leaves out the error of the potential. Only lattices were compared, with nothing calculated of the interface or of reactions at it. Matches in large cells often arise by chance.

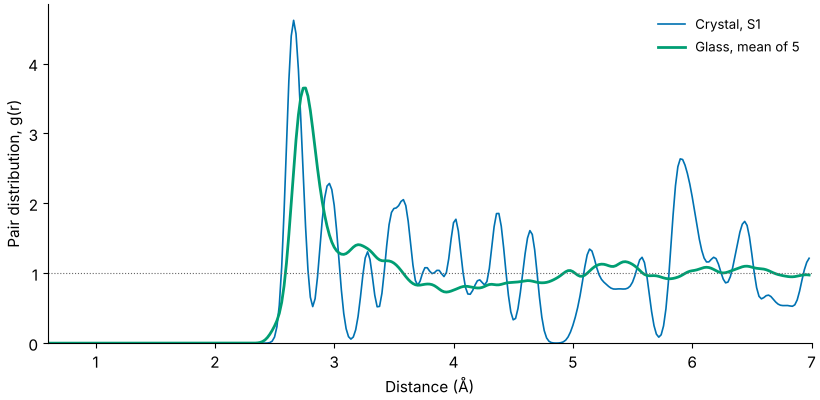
The pair distribution of all atoms in S1 and in the cooled glasses, broadened by 0.05 Å.

Each close polymorph's matches follow. Planes are indexed in the conventional cell on the first line, and a positive strain stretches the film.

```
F1: P-31c, a b c 9.191 9.191 7.184, angles 90.0 90.0 120.0, from DFT, at this ordering's positions with shared sites taken as one
substrate  face        film plane  cells, film:substrate  area (Å²)  film's strains (%)
SiC        (0 0 0 1)   (0 0 1)                       1:9       73.6  +0.33 +0.33
Cu         (1 1 1)     (0 0 1)                      1:13       71.4  -1.23 -1.23
CdTe       (1 1 1)     (0 0 1)                       1:4       73.7  +0.37 +0.37
LaAlO3     (0 0 0 1)   (0 0 1)                       1:3       74.4  +0.84 +0.84
AlN        (0 0 0 1)   (0 0 1)                       1:9       75.0  +1.23 +1.23
TiO2       (1 1 0)     (1 1 0)                       1:6      114.8  +1.43 -1.07
substrates that match: 6 of 29
```

Those substrates' conventional cells, in Å, as relaxed in r²SCAN+rVV10:
```
SiC      P6_3mc    3.074 3.074 10.063
Cu       Fm-3m     3.561 3.561 3.561
CdTe     F-43m     6.523 6.523 6.523
LaAlO3   R-3c      5.351 5.351 13.075
AlN      P6_3mc    3.101 3.101 4.969
TiO2     P4_2/mnm  4.583 4.583 2.951
```
